# Polymorphs under pressure: Ba4SnW3O14, polymorph S1

DFT here is VASP in r²SCAN+rVV10.

The nominal charges in Ba4SnW3O14 are Ba +2, Sn +2, W +6 and O -2.

## The polymorphs of Ba4SnW3O14 under pressure

Pressure favours the denser polymorph, since its free energy rises at a rate equal to its volume. All are counted from S1, which has the lowest free energy at 300 K among those calculated in DFT, though it need not have the lowest static energy. To first order, one that lies ΔF above it and differs in volume by ΔV overtakes it at P = −ΔF/ΔV, where one GPa times one Å³ is 6.2415 meV. The static energy ΔE gives a second estimate, without vibrations or the orderings' entropy.

No new runs are needed for this. A static energy is that of the polymorph's lowest state, as it was relaxed for the ranking in r²SCAN+rVV10, with no spin–orbit coupling, and a volume is the mean over its states by their shares at 300 K. The free energies are those of the polymorphs' ranking, which adds the learned potential's harmonic vibrations and the orderings' entropy to DFT's energies. A relaxation settles a volume only roughly, so a ΔV within a chosen 0.5%, here 0.076 Å³/atom, is taken to leave the crossing unresolved.

| polymorph | volume (Å³/atom) | ΔV (Å³/atom) | ΔF at 300 K (meV/atom) | static ΔE (meV/atom) | crossing at 300 K (GPa) | static crossing (GPa) |
| --- | --- | --- | --- | --- | --- | --- |
| S1 | 15.258 | 0.000 | 0.00 | 0.00 | — | — |
| S5 | 15.349 | +0.091 | +1.27 | +1.81 | none | none |
| S2 | 15.306 | +0.048 | +1.59 | +0.58 | unresolved | unresolved |
| S3 | 15.271 | +0.013 | +2.13 | +0.94 | unresolved | unresolved |
| S9 | 15.312 | +0.054 | +4.26 | +3.79 | unresolved | unresolved |
| F1 | 15.672 | +0.414 | +5.19 | +5.27 | none | none |
| S20 | 15.812 | +0.554 | +5.74 | +7.23 | none | none |
| S22 | 15.448 | +0.190 | +5.82 | +7.73 | none | none |
| S16 | 15.316 | +0.058 | +6.61 | +5.99 | unresolved | unresolved |
| S19 | 16.001 | +0.743 | +8.30 | +7.92 | none | none |
| S29 | 16.799 | +1.541 | +15.91 | +14.63 | none | none |
| S98 | 15.597 | +0.339 | +19.85 | +17.56 | none | none |
| S74 | 17.446 | +2.188 | +19.95 | +24.62 | none | none |
| S69 | 17.455 | +2.197 | +21.37 | +25.53 | none | none |
| S188 | 15.736 | +0.478 | +27.01 | +25.90 | none | none |

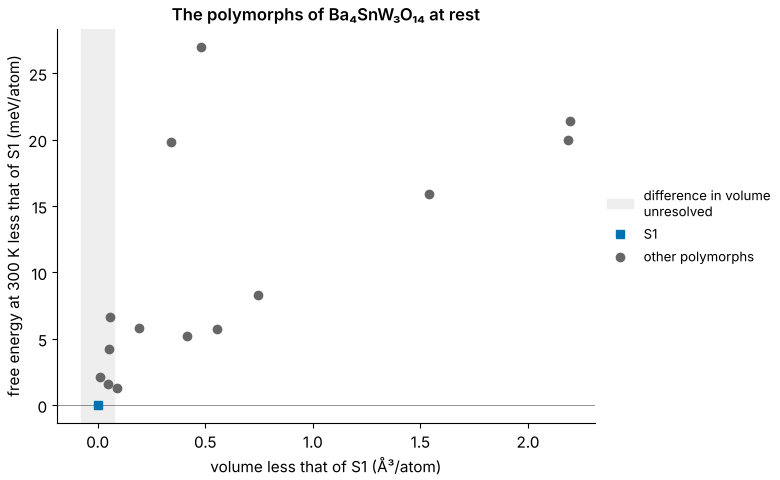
Each polymorph's free energy at 300 K against its static volume, both counted from those of S1. Pressure favours the points to the left.

First order neglects that two polymorphs may compress differently, so it holds only at a pressure that is small beside the bulk modulus. That of S1 is 58.3 GPa, and the order is followed to a fifth of it, 11.7 GPa. No polymorph that is more than 0.5% denser overtakes S1 at 300 K up to 11.7 GPa. Allowing for a volume that is up to 0.076 Å³/atom smaller than calculated, S2 and S3 might overtake S1 below 11.7 GPa.

### How far to trust it

The thermal terms are the learned potential's and harmonic, which is poor for a polymorph with soft modes, and nothing here measures their error. The volumes are static ones at rest, so thermal expansion is left out. Only polymorphs that were calculated in DFT are compared, so a denser one that is high at rest would be missed, and so would decomposition into other compounds.
